# Phonon polaritons: KRbTa3AuO9, polymorph F1

The nominal charges in KRbTa3AuO9 are K +1, Rb +1, Ta +5, Au +1 and O -2.

## Ordering F1-1 (P-1)

It stands for 68% of the polymorph at 300 K. Its modes are its own, so what follows isn't averaged with other orderings.

The modes are from r²SCAN+rVV10, and the response to a field from r²SCAN, in our DFT code.

Light and a polar vibration of the same frequency mix into a phonon polariton. Its wave vector is k = 2πν√ε(ν), where ε(ν) is ε∞ plus each mode's S/(ν₀² − ν²). The strengths S follow from the Born charges and the modes, and are printed in the log of the infrared spectrum.

With ε∞ of 4.010, 3.900 and 3.933 along x, y and z, and without damping, these give the following. A dash marks a negative permittivity, at which no wave travels. Only the diagonal is used, which is approximate in a crystal of this low symmetry.

| cm⁻¹ | ε xx | ε yy | ε zz | k/2π along x, y, z's fields (cm⁻¹) |
| --- | --- | --- | --- | --- |
| 15.4 | 19.75 | 10.06 | 14.86 | 68 49 59 |
| 30.4 | 22.11 | 10.52 | 15.28 | 143 99 119 |
| 45.4 | -47.99 | -0.04 | 11.59 | – – 155 |
| 60.4 | 12.52 | 9.90 | 14.38 | 214 190 229 |
| 75.4 | 15.89 | 2.07 | -44.44 | 301 109 – |
| 90.4 | 24.24 | 14.26 | 15.77 | 445 341 359 |
| 105.4 | 11.71 | 8.94 | 28.47 | 361 315 562 |
| 120.4 | 9.78 | 12.38 | -4.71 | 377 424 – |
| 135.4 | 19.49 | 10.53 | 12.71 | 598 439 483 |
| 150.4 | 20.30 | 8.51 | 10.30 | 678 439 483 |
| 165.4 | 25.15 | 12.14 | 230.16 | 830 576 2509 |
| 180.4 | 84.78 | 9.91 | 19.32 | 1661 568 793 |
| 195.4 | 30.69 | 7.10 | 18.28 | 1083 521 835 |
| 210.4 | 93.24 | 9.62 | 28.39 | 2032 653 1121 |
| 225.4 | 46.90 | 14.13 | 40.43 | 1544 847 1433 |
| 240.4 | 6.68 | 8.09 | 17.98 | 621 684 1019 |
| 255.4 | 91.21 | 14.14 | -9.93 | 2439 960 – |
| 270.4 | -16.18 | 8.05 | 25.75 | – 767 1372 |
| 285.4 | 7.34 | 15.48 | 50.12 | 773 1123 2020 |
| 300.4 | -44.36 | -5.01 | -1.92 | – – – |
| 315.4 | -91.19 | -18.40 | -1085.92 | – – – |
| 330.4 | 9.21 | 7.87 | -9.13 | 1003 927 – |
| 345.4 | -3.52 | 16.46 | 14.72 | – 1401 1325 |
| 360.4 | 1.39 | 0.69 | -5.54 | 425 298 – |
| 375.4 | -6.14 | 5.78 | 1.78 | – 903 500 |
| 390.4 | -21.83 | 8.07 | 5.05 | – 1109 877 |
| 405.4 | 2.39 | 14.57 | 18.63 | 627 1547 1750 |
| 420.4 | 3.44 | 14.78 | 16.56 | 780 1616 1711 |
| 435.4 | 5.97 | -78.11 | -133.28 | 1064 – – |
| 450.4 | 11.52 | 1.01 | -8.32 | 1528 452 – |
| 465.4 | 19.07 | 6.74 | -18.90 | 2032 1208 – |
| 480.4 | -10.41 | -3.19 | -7.83 | – – – |
| 495.4 | -74.17 | -1.00 | -2.37 | – – – |
| 510.4 | -7.93 | 5.84 | 2.96 | – 1233 878 |
| 525.4 | 3.74 | 23.16 | 8.47 | 1016 2528 1529 |
| 540.4 | 1.14 | -1.73 | 2.85 | 577 – 913 |
| 555.4 | -2.86 | 0.89 | 2.24 | – 523 831 |
| 570.4 | 0.48 | -0.97 | 2.59 | 395 – 918 |
| 585.4 | 9.62 | 6.63 | -12.74 | 1815 1507 – |
| 600.4 | -22.48 | 61.58 | -29.24 | – 4711 – |
| 615.4 | -0.99 | -1.76 | -4.96 | – – – |
| 630.4 | -22.72 | -6.55 | -8.69 | – – – |
| 645.4 | -1.94 | 1.52 | -2.09 | – 796 – |
| 660.4 | -3.07 | -6.37 | -2.53 | – – – |
| 675.4 | 6.74 | 2.96 | 1.62 | 1754 1163 859 |
| 690.4 | -6.57 | 2.13 | -0.77 | – 1007 – |
| 705.4 | -1.87 | 3.75 | 0.82 | – 1366 638 |
| 720.4 | -0.46 | 5.08 | 1.66 | – 1623 929 |
| 735.4 | 0.44 | 7.03 | 2.53 | 488 1950 1170 |
| 750.4 | 1.41 | 11.91 | 4.05 | 892 2590 1511 |
| 765.4 | 48.07 | 493.18 | 119.73 | 5306 16998 8375 |
| 780.4 | 0.51 | -4.88 | 0.78 | 560 – 689 |
| 795.4 | 1.42 | 2.56 | 3.15 | 949 1272 1412 |
| 810.4 | 1.57 | -7.08 | 2.22 | 1014 – 1206 |
| 825.4 | 2.29 | -0.53 | 3.10 | 1249 – 1453 |
| 840.4 | 3.40 | 3.09 | 6.95 | 1549 1476 2216 |
| 855.4 | 4.22 | -5.01 | 2.53 | 1757 – 1362 |
| 870.4 | 1.49 | -1.18 | -3.36 | 1064 – – |
| 885.4 | -14.48 | -0.74 | -13.45 | – – – |
| 900.4 | 2.09 | 0.63 | -0.61 | 1300 715 – |
| 915.4 | -3.99 | 1.04 | 0.29 | – 935 491 |
| 930.4 | 1.29 | 1.35 | 0.83 | 1058 1083 845 |
| 945.4 | -1.44 | 1.53 | 1.08 | – 1170 981 |
| 960.4 | 1.01 | 1.75 | 1.38 | 963 1271 1129 |
| 975.4 | 1.45 | 1.91 | 1.59 | 1174 1349 1228 |
| 990.4 | 1.70 | 2.05 | 1.75 | 1292 1417 1310 |
| 1005.4 | 1.88 | 2.16 | 1.89 | 1379 1479 1382 |
| 1020.4 | 2.02 | 2.27 | 2.01 | 1451 1536 1446 |
| 1035.4 | 2.14 | 2.36 | 2.11 | 1515 1590 1506 |
| 1050.4 | 2.24 | 2.44 | 2.21 | 1572 1640 1561 |
| 1065.4 | 2.33 | 2.51 | 2.29 | 1626 1688 1613 |
| 1080.4 | 2.41 | 2.58 | 2.37 | 1677 1735 1662 |
| 1095.4 | 2.48 | 2.64 | 2.44 | 1725 1780 1710 |
| 1110.4 | 2.54 | 2.70 | 2.50 | 1771 1823 1755 |
| 1125.4 | 2.60 | 2.75 | 2.56 | 1815 1865 1800 |
| 1140.4 | 2.66 | 2.79 | 2.61 | 1859 1906 1843 |
| 1155.4 | 2.71 | 2.84 | 2.66 | 1901 1947 1885 |
| 1170.4 | 2.75 | 2.88 | 2.71 | 1942 1986 1926 |
| 1185.4 | 2.80 | 2.92 | 2.75 | 1983 2025 1966 |

Where some of the whole tensor's principal values are negative and others positive the crystal is hyperbolic, and guides light on cones. These are the ranges over which the number of negative values stays the same, leaving out those narrower than 3 cm⁻¹:

| From (cm⁻¹) | To (cm⁻¹) | Signs |
| --- | --- | --- |
| 201 | 204 | one principal value negative |
| 214 | 222 | one principal value negative |
| 227 | 234 | one principal value negative |
| 245 | 249 | one principal value negative |
| 253 | 257 | one principal value negative |
| 258 | 261 | one principal value negative |
| 263 | 269 | one principal value negative |
| 270 | 276 | one principal value negative |
| 278 | 287 | one principal value negative |
| 288 | 300 | one principal value negative |
| 300 | 305 | one principal value negative |
| 305 | 310 | two negative |
| 311 | 315 | one principal value negative |
| 315 | 323 | one principal value negative |
| 328 | 334 | one principal value negative |
| 341 | 350 | one principal value negative |
| 351 | 354 | two negative |
| 356 | 359 | two negative |
| 359 | 371 | one principal value negative |
| 371 | 382 | one principal value negative |
| 388 | 396 | one principal value negative |
| 396 | 404 | one principal value negative |
| 407 | 416 | one principal value negative |
| 434 | 442 | one principal value negative |
| 442 | 448 | two negative |
| 448 | 456 | one principal value negative |
| 458 | 464 | one principal value negative |
| 465 | 475 | one principal value negative |
| 475 | 484 | two negative |
| 486 | 493 | two negative |
| 494 | 499 | two negative |
| 499 | 525 | one principal value negative |
| 529 | 534 | one principal value negative |
| 535 | 544 | two negative |
| 546 | 553 | two negative |
| 553 | 566 | one principal value negative |
| 570 | 578 | one principal value negative |
| 580 | 588 | one principal value negative |
| 589 | 599 | one principal value negative |
| 599 | 615 | two negative |
| 615 | 628 | one principal value negative |
| 628 | 640 | two negative |
| 641 | 658 | two negative |
| 659 | 663 | all three negative |
| 664 | 682 | one principal value negative |
| 682 | 699 | two negative |
| 699 | 729 | one principal value negative |
| 766 | 793 | one principal value negative |
| 806 | 813 | one principal value negative |
| 813 | 850 | one principal value negative |
| 852 | 860 | one principal value negative |
| 861 | 868 | two negative |
| 868 | 884 | one principal value negative |
| 884 | 895 | two negative |
| 895 | 912 | one principal value negative |
| 913 | 923 | one principal value negative |
| 942 | 949 | one principal value negative |

A flat face binds a surface polariton near where ε rises through −1, and a small sphere resonates where it rises through −2. Taking each axis as if it were isotropic, and leaving out crossings that lie within 1 cm⁻¹ of a mode with strength along that axis:

| Axis | ε = −1 (cm⁻¹) | ε = −2 (cm⁻¹) |
| --- | --- | --- |
| x | 47, 225, 260, 278, 283, 289, 302, 314, 318, 346, 359, 377, 402, 410, 482, 488, 521, 538, 560, 589, 615, 649, 662, 714, 772, 851, 865, 890, 919, 946 | 47, 225, 237, 260, 275, 278, 283, 289, 302, 314, 317, 346, 358, 377, 400, 409, 482, 488, 520, 537, 557, 589, 614, 645, 661, 704, 770, 851, 864, 888, 917, 945 |
| y | 128, 176, 192, 239, 247, 260, 278, 283, 292, 301, 354, 359, 440, 449, 459, 481, 491, 495, 534, 541, 552, 581, 617, 634, 641, 663, 684, 788, 823, 859, 872 | 128, 192, 247, 260, 277, 283, 291, 301, 354, 358, 440, 448, 459, 481, 490, 495, 533, 540, 550, 615, 633, 662, 684, 785, 820, 858, 866 |
| z | 117, 121, 216, 228, 246, 256, 260, 283, 301, 309, 320, 333, 366, 372, 409, 440, 455, 461, 468, 489, 497, 539, 552, 590, 623, 638, 650, 663, 689, 774, 808, 815, 854, 876, 897 | 117, 121, 216, 228, 246, 256, 260, 283, 299, 309, 320, 333, 364, 409, 440, 455, 460, 468, 488, 496, 538, 551, 590, 622, 637, 646, 661, 687, 773, 808, 814, 854, 873, 892 |

With a break of under 0.5 cm⁻¹ taken as none, the widest band in which ε is under −1 is 682.1–713.5 cm⁻¹ along x, 765.7–787.7 cm⁻¹ along y and 601.7–623.2 cm⁻¹ along z. Such a band can end within 1 cm⁻¹ of a mode, and so at a crossing that the table leaves out.

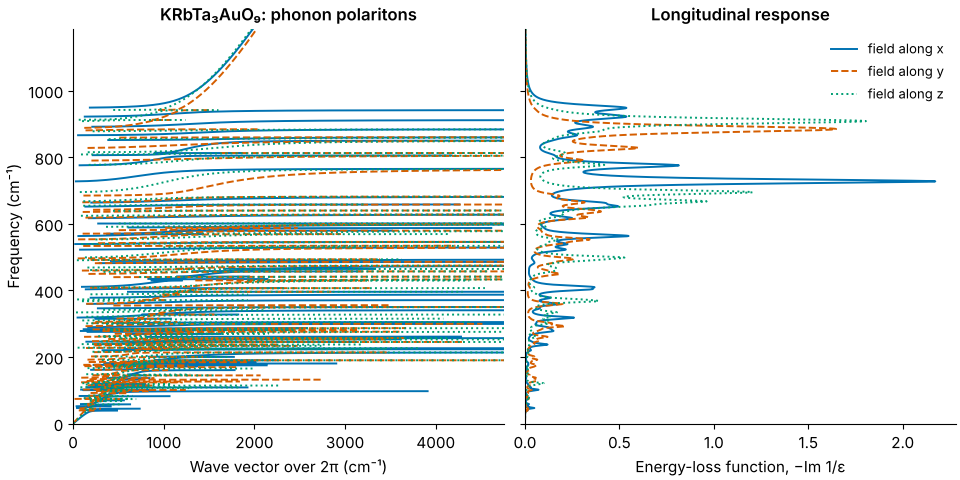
Left: the dispersion of light in ordering F1-1 (P-1), without damping, for a field along each Cartesian axis. No wave travels where a curve is missing. Right: the energy-loss function with the assumed widths, which peaks at the longitudinal frequencies.

The widest ranges over which it is hyperbolic without a break, on a grid with steps of 0.20 cm⁻¹, are 813–923, 663–729 and 580–640 cm⁻¹.

## Ordering F1-8 (P1)

It stands for 28% of the polymorph at 300 K. Its modes are its own, so what follows isn't averaged with other orderings.

The modes are from r²SCAN+rVV10, and the response to a field from r²SCAN, in our DFT code.

Light and a polar vibration of the same frequency mix into a phonon polariton. Its wave vector is k = 2πν√ε(ν), where ε(ν) is ε∞ plus each mode's S/(ν₀² − ν²). The strengths S follow from the Born charges and the modes, and are printed in the log of the infrared spectrum.

With ε∞ of 3.999, 3.895 and 3.922 along x, y and z, and without damping, these give the following. A dash marks a negative permittivity, at which no wave travels. Only the diagonal is used, which is approximate in a crystal of this low symmetry.

| cm⁻¹ | ε xx | ε yy | ε zz | k/2π along x, y, z's fields (cm⁻¹) |
| --- | --- | --- | --- | --- |
| 15.4 | 20.42 | 10.24 | 14.78 | 70 49 59 |
| 30.4 | 26.96 | 11.44 | 15.28 | 158 103 119 |
| 45.4 | 11.20 | 8.98 | 14.51 | 152 136 173 |
| 60.4 | 11.69 | 9.52 | 12.67 | 207 186 215 |
| 75.4 | 17.84 | 6.81 | -6.46 | 318 197 – |
| 90.4 | 17.41 | 24.02 | 95.43 | 377 443 883 |
| 105.4 | 13.70 | 8.33 | 41.17 | 390 304 676 |
| 120.4 | 73.75 | 53.86 | 36.92 | 1034 884 732 |
| 135.4 | 18.59 | 5.79 | 11.27 | 584 326 455 |
| 150.4 | 19.97 | 7.73 | 9.56 | 672 418 465 |
| 165.4 | 20.54 | 10.56 | 14.83 | 750 537 637 |
| 180.4 | 14.64 | 9.51 | 16.86 | 690 556 741 |
| 195.4 | 33.72 | 7.13 | 26.74 | 1135 522 1010 |
| 210.4 | 66.48 | 9.88 | 23.89 | 1715 661 1028 |
| 225.4 | 12.36 | 18.46 | 65.96 | 792 968 1831 |
| 240.4 | 6.63 | 10.87 | 19.13 | 619 793 1051 |
| 255.4 | -207.71 | -19.82 | -24.51 | – – – |
| 270.4 | -9.93 | 9.73 | 29.91 | – 843 1479 |
| 285.4 | 3.82 | 32.48 | 111.24 | 558 1626 3010 |
| 300.4 | -15.78 | 1.21 | -2.16 | – 331 – |
| 315.4 | 3.46 | 7.95 | 49.35 | 587 889 2216 |
| 330.4 | 9.32 | 7.70 | -1.87 | 1009 917 – |
| 345.4 | -11.76 | 10.94 | 6.41 | – 1142 874 |
| 360.4 | 1.46 | 1.78 | -5.32 | 435 481 – |
| 375.4 | -5.26 | 6.05 | 2.48 | – 924 591 |
| 390.4 | -15.90 | 8.52 | 5.40 | – 1139 907 |
| 405.4 | -23.16 | -47.37 | -60.84 | – – – |
| 420.4 | 3.21 | 14.68 | 14.43 | 754 1611 1597 |
| 435.4 | 6.90 | -97.19 | -85.25 | 1144 – – |
| 450.4 | 11.45 | 2.30 | -10.29 | 1524 683 – |
| 465.4 | 46.38 | 6.71 | 8.94 | 3169 1205 1391 |
| 480.4 | 4.87 | -10.76 | -4.78 | 1060 – – |
| 495.4 | 38.80 | 2.08 | 2.40 | 3086 714 768 |
| 510.4 | -7.44 | 5.89 | 2.51 | – 1239 809 |
| 525.4 | 2.28 | 20.12 | 8.24 | 793 2357 1508 |
| 540.4 | -1.39 | -3.43 | 2.11 | – – 786 |
| 555.4 | -3.93 | 1.22 | 0.57 | – 614 421 |
| 570.4 | 1.73 | -11.55 | 9.44 | 750 – 1753 |
| 585.4 | 13.06 | 6.31 | -8.93 | 2116 1471 – |
| 600.4 | -25.89 | -47.03 | -26.96 | – – – |
| 615.4 | -1.68 | -0.35 | -4.41 | – – – |
| 630.4 | 13.00 | 11.69 | 3.72 | 2273 2156 1216 |
| 645.4 | -1.95 | 1.68 | -1.51 | – 836 – |
| 660.4 | 35.55 | 65.63 | 16.06 | 3937 5350 2647 |
| 675.4 | 7.43 | 2.65 | 1.76 | 1841 1099 896 |
| 690.4 | -7.47 | 2.13 | -1.03 | – 1007 – |
| 705.4 | -2.17 | 3.73 | 0.72 | – 1362 599 |
| 720.4 | -0.63 | 5.03 | 1.57 | – 1615 903 |
| 735.4 | 0.32 | 6.90 | 2.41 | 413 1932 1143 |
| 750.4 | 1.24 | 11.33 | 3.77 | 835 2526 1457 |
| 765.4 | 7.36 | 78.05 | 19.17 | 2077 6762 3351 |
| 780.4 | 0.52 | -5.64 | 0.73 | 565 – 666 |
| 795.4 | 1.70 | 7.26 | 4.26 | 1038 2144 1641 |
| 810.4 | 1.80 | -1.98 | 3.94 | 1087 – 1610 |
| 825.4 | 2.59 | -0.03 | 3.83 | 1329 – 1616 |
| 840.4 | 3.14 | 2.65 | 6.36 | 1490 1368 2119 |
| 855.4 | 3.90 | -15.56 | -6.23 | 1689 – – |
| 870.4 | 1.94 | -1.12 | -4.66 | 1212 – – |
| 885.4 | -74.42 | -8.85 | -24.57 | – – – |
| 900.4 | 2.71 | 0.50 | -0.38 | 1482 636 – |
| 915.4 | -0.66 | 0.98 | 0.39 | – 905 575 |
| 930.4 | 1.36 | 1.30 | 0.87 | 1083 1063 866 |
| 945.4 | -4.01 | 1.29 | 1.23 | – 1073 1049 |
| 960.4 | 0.81 | 1.70 | 1.38 | 867 1251 1128 |
| 975.4 | 1.40 | 1.87 | 1.60 | 1156 1334 1232 |
| 990.4 | 1.68 | 2.01 | 1.76 | 1284 1405 1314 |
| 1005.4 | 1.87 | 2.13 | 1.90 | 1374 1468 1385 |
| 1020.4 | 2.01 | 2.24 | 2.02 | 1447 1527 1449 |
| 1035.4 | 2.13 | 2.33 | 2.12 | 1512 1581 1508 |
| 1050.4 | 2.23 | 2.41 | 2.21 | 1570 1632 1562 |
| 1065.4 | 2.32 | 2.49 | 2.29 | 1623 1681 1614 |
| 1080.4 | 2.40 | 2.56 | 2.37 | 1674 1728 1663 |
| 1095.4 | 2.47 | 2.62 | 2.44 | 1722 1773 1710 |
| 1110.4 | 2.54 | 2.68 | 2.50 | 1768 1817 1756 |
| 1125.4 | 2.60 | 2.73 | 2.56 | 1813 1859 1800 |
| 1140.4 | 2.65 | 2.78 | 2.61 | 1856 1900 1843 |
| 1155.4 | 2.70 | 2.82 | 2.66 | 1899 1941 1885 |
| 1170.4 | 2.75 | 2.86 | 2.71 | 1940 1981 1926 |
| 1185.4 | 2.79 | 2.90 | 2.75 | 1980 2020 1966 |

Where some of the whole tensor's principal values are negative and others positive the crystal is hyperbolic, and guides light on cones. These are the ranges over which the number of negative values stays the same, leaving out those narrower than 3 cm⁻¹:

| From (cm⁻¹) | To (cm⁻¹) | Signs |
| --- | --- | --- |
| 214 | 219 | one principal value negative |
| 226 | 231 | one principal value negative |
| 256 | 260 | one principal value negative |
| 261 | 265 | one principal value negative |
| 267 | 274 | one principal value negative |
| 282 | 286 | one principal value negative |
| 287 | 298 | one principal value negative |
| 301 | 306 | one principal value negative |
| 306 | 310 | two negative |
| 311 | 315 | one principal value negative |
| 316 | 321 | one principal value negative |
| 326 | 333 | one principal value negative |
| 341 | 345 | one principal value negative |
| 345 | 350 | one principal value negative |
| 355 | 359 | two negative |
| 359 | 367 | one principal value negative |
| 371 | 379 | one principal value negative |
| 387 | 396 | one principal value negative |
| 397 | 400 | one principal value negative |
| 405 | 414 | one principal value negative |
| 435 | 440 | one principal value negative |
| 442 | 447 | two negative |
| 447 | 452 | one principal value negative |
| 452 | 456 | one principal value negative |
| 460 | 476 | one principal value negative |
| 477 | 481 | two negative |
| 482 | 490 | two negative |
| 496 | 501 | two negative |
| 501 | 525 | one principal value negative |
| 531 | 536 | one principal value negative |
| 536 | 545 | two negative |
| 548 | 553 | two negative |
| 553 | 569 | one principal value negative |
| 570 | 575 | one principal value negative |
| 580 | 583 | one principal value negative |
| 587 | 594 | one principal value negative |
| 595 | 599 | two negative |
| 605 | 612 | two negative |
| 613 | 620 | one principal value negative |
| 621 | 633 | one principal value negative |
| 633 | 647 | two negative |
| 648 | 660 | two negative |
| 665 | 682 | one principal value negative |
| 682 | 698 | two negative |
| 699 | 732 | one principal value negative |
| 767 | 790 | one principal value negative |
| 800 | 812 | one principal value negative |
| 813 | 828 | one principal value negative |
| 829 | 849 | one principal value negative |
| 855 | 859 | one principal value negative |
| 863 | 870 | two negative |
| 874 | 885 | one principal value negative |
| 885 | 898 | two negative |
| 898 | 907 | one principal value negative |
| 911 | 920 | one principal value negative |
| 944 | 948 | one principal value negative |

A flat face binds a surface polariton near where ε rises through −1, and a small sphere resonates where it rises through −2. Taking each axis as if it were isotropic, and leaving out crossings that lie within 1 cm⁻¹ of a mode with strength along that axis:

| Axis | ε = −1 (cm⁻¹) | ε = −2 (cm⁻¹) |
| --- | --- | --- |
| x | 177, 221, 238, 259, 276, 284, 288, 303, 315, 317, 347, 358, 377, 408, 480, 483, 492, 495, 521, 534, 541, 562, 597, 617, 622, 663, 773, 853, 864, 891, 914, 947, 953 | 177, 221, 238, 259, 284, 288, 302, 314, 317, 346, 358, 377, 407, 480, 483, 492, 495, 520, 534, 559, 597, 615, 645, 662, 707, 771, 889, 912, 946 |
| y | 140, 188, 258, 276, 300, 358, 406, 447, 484, 488, 543, 552, 571, 614, 638, 643, 649, 664, 684, 787, 811, 821, 853, 871, 887 | 139, 172, 188, 257, 276, 292, 357, 446, 484, 488, 542, 551, 571, 638, 643, 649, 664, 684, 785, 810, 818, 853, 867, 886 |
| z | 117, 215, 227, 257, 278, 310, 313, 319, 331, 366, 407, 437, 456, 459, 469, 487, 500, 554, 590, 598, 626, 646, 653, 664, 690, 775, 802, 815, 856, 880, 894 | 117, 215, 227, 257, 278, 310, 312, 319, 330, 364, 406, 437, 456, 468, 495, 499, 538, 553, 590, 598, 624, 640, 645, 649, 662, 688, 774, 802, 814, 856, 877, 890 |

With a break of under 0.5 cm⁻¹ taken as none, the widest band in which ε is under −1 is 682.5–715.0 cm⁻¹ along x, 767.2–787.0 cm⁻¹ along y and 599.0–625.8 cm⁻¹ along z. Such a band can end within 1 cm⁻¹ of a mode, and so at a crossing that the table leaves out.

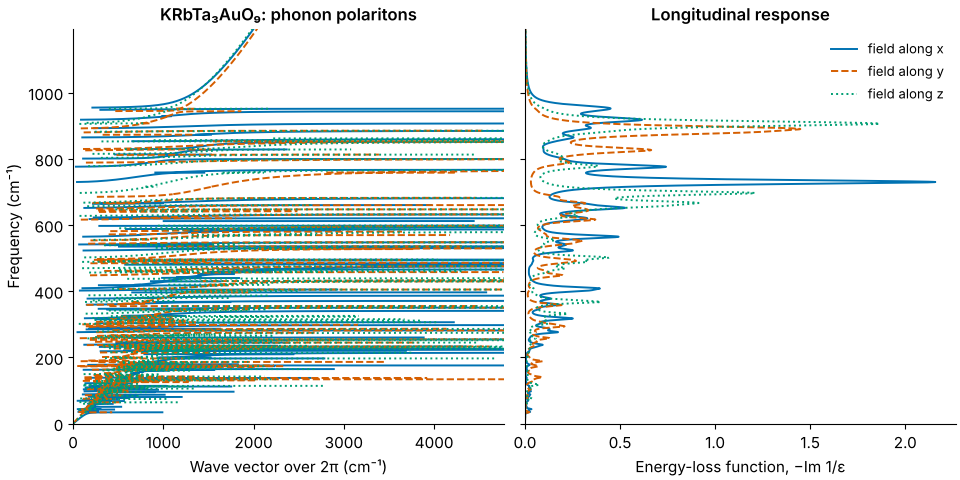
Left: the dispersion of light in ordering F1-8 (P1), without damping, for a field along each Cartesian axis. No wave travels where a curve is missing. Right: the energy-loss function with the assumed widths, which peaks at the longitudinal frequencies.

The widest ranges over which it is hyperbolic without a break, on a grid with steps of 0.20 cm⁻¹, are 663–732, 460–525 and 863–920 cm⁻¹.
